# The search for the structures of Ba3Ta4Ga13

Ba3Ta4Ga13 is treated as an alloy, with no charges. A search relaxed 40203 starts, in cells of up to 60 atoms, and found 4697 distinct states, numbered from the lowest. These energies come from a learned interatomic potential, not from DFT, and are for static structures at zero pressure. They are in meV per atom above the lowest state. A structure is given by its space group, its conventional cell in Å and degrees, and one atom of each site, with its Wyckoff position and fractional coordinates. Wave vectors and meshes refer to the primitive cell that was calculated, which isn't always the one printed. An atom's neighbours are those within 1.2 times the distance of its nearest, with each distance scaled by the two atoms' covalent radii, and any within the sum of those radii.

## The course of the search

Of the states, 3 lie within 5 meV/atom of the lowest, 10 within 10, 88 within 25, 525 within 50 and 2756 within 100. After the first search, 3 more lineages each began from starts of their own, and then all were merged. Before the merger the first search ended at 0.0 meV/atom, and the others at +43.6, +9.7 and +25.5. No start reached the lowest state directly: it came from changing or reordering another, so a lower state may well exist. Within 50 meV/atom of it, starts reached 517 states, 285 of them only once and 31 twice. By the Chao1 estimate about 1265 more in that range were missed.

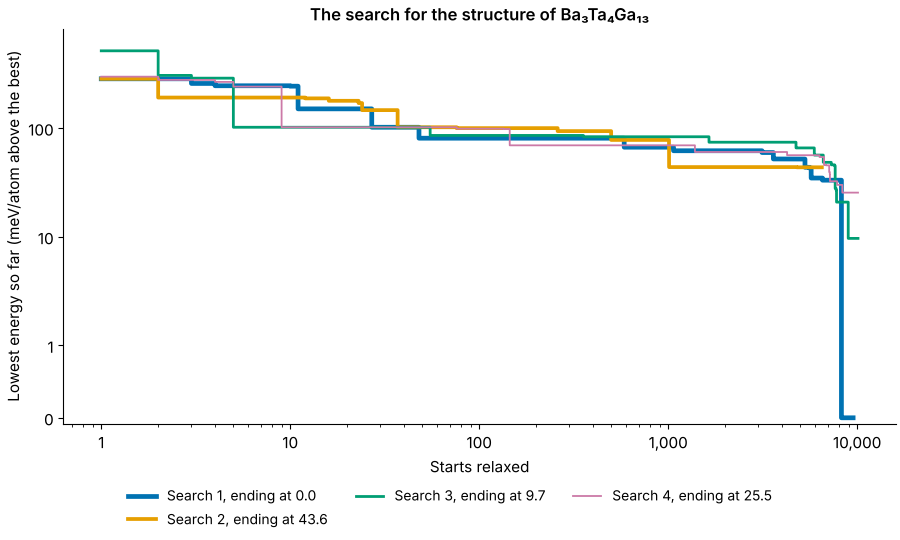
The lowest energy against the number of starts in 4 independent searches, which ended at 0.0, 43.6, 9.7 and 25.5 meV/atom above the lowest state. They were then merged, and 3,960 more starts, not shown, found nothing lower. The energy axis is linear up to 1 meV/atom and logarithmic above.

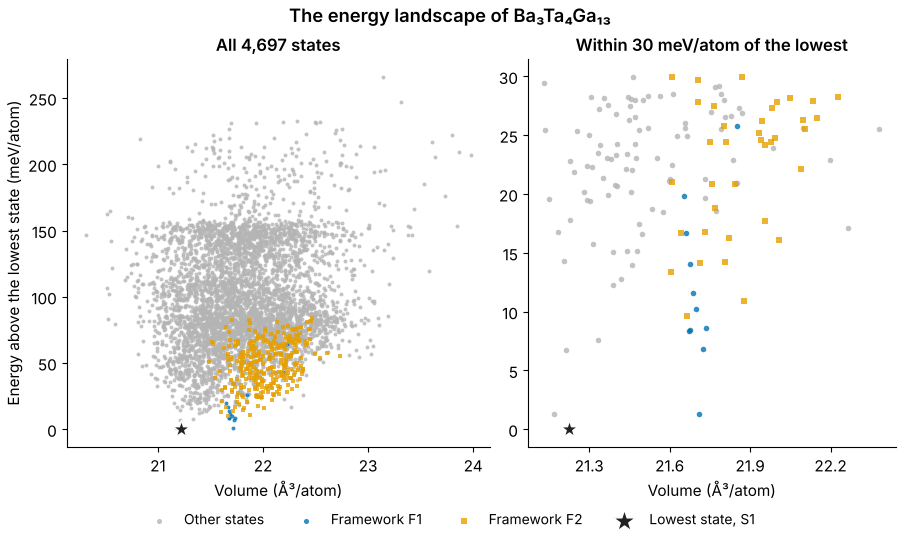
The energy and volume of the 4,697 states that the search relaxed fully, of which 141 lie within 30 meV/atom of the lowest. The lowest, S1, has space group Pmm2 and 21.22 Å³/atom. Only the lower starts were followed to the end, so high states are under-counted. A framework's colour marks any state that loosely matches its geometry, in a cell of any size.

## The low-lying structures

S1, with 20 atoms in the cell that was calculated:
Pmm2; a 3.877, b 5.906, c 18.536, α 90.0, β 90.0, γ 90.0
Ba 1a 0.000 0.000 0.922
Ba 1b 0.000 0.500 0.068
Ba 1a 0.000 0.000 0.648
Ta 2h 0.500 0.248 0.347
Ta 1a 0.000 0.000 0.255
Ta 1b 0.000 0.500 0.435
Ga 1c 0.500 0.000 0.091
Ga 1b 0.000 0.500 0.277
Ga 2h 0.500 0.774 0.504
Ga 1d 0.500 0.500 0.675
Ga 1d 0.500 0.500 0.909
Ga 2h 0.500 0.720 0.195
Ga 1b 0.000 0.500 0.577
Ga 2h 0.500 0.218 0.785
Ga 1a 0.000 0.000 0.413
Ga 1b 0.000 0.500 0.811
Ba has 14 or 16 neighbours at 3.23–4.01 Å (uncounted ones from 3.68); Ta has 11 or 12 neighbours at 2.63–2.98 Å; Ga has 3 to 10 neighbours at 2.55–4.23 Å (uncounted ones from 2.65).
Volume 21.22 Å³/atom. Energy 0.0 meV/atom.

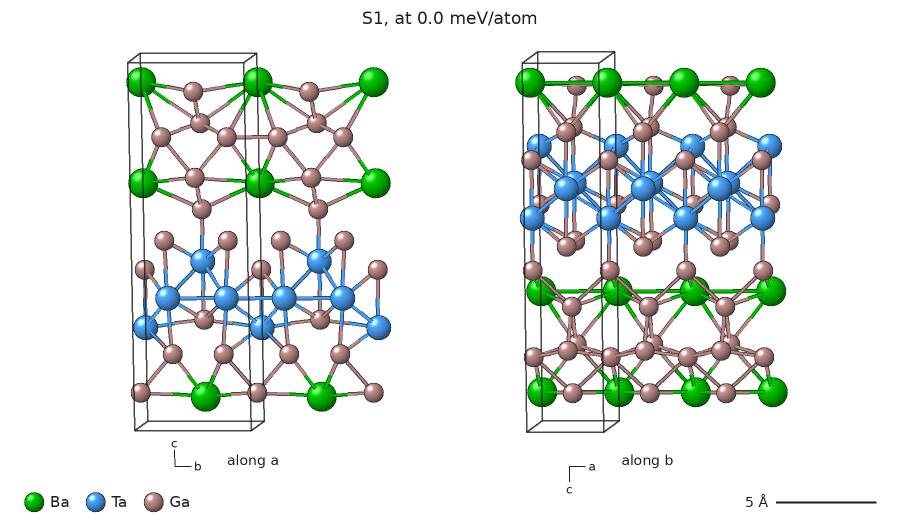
S1, at 0.0 meV/atom, seen along a (left) and along b (right), with its conventional cell outlined.

S2, with 40 atoms in the cell that was calculated:
Pm; a 7.604, b 5.954, c 19.082, α 90.0, β 101.5, γ 90.0
Ba 1a 0.529 0.000 0.065
Ba 1b 0.965 0.500 0.940
Ba 1a 0.677 0.000 0.363
Ba 1a 0.047 0.000 0.101
Ba 1b 0.465 0.500 0.941
Ba 1a 0.166 0.000 0.341
Ta 2c 0.577 0.249 0.655
Ta 1a 0.870 0.000 0.749
Ta 1b 0.779 0.500 0.566
Ta 2c 0.069 0.249 0.655
Ta 1a 0.365 0.000 0.739
Ta 1b 0.279 0.500 0.567
Ga 1a 0.778 0.000 0.919
Ga 1b 0.858 0.500 0.725
Ga 2c 0.489 0.775 0.497
Ga 1b 0.416 0.500 0.325
Ga 1b 0.315 0.500 0.103
Ga 2c 0.647 0.721 0.808
Ga 1b 0.708 0.500 0.426
Ga 2c 0.421 0.232 0.215
Ga 1a 0.789 0.000 0.586
Ga 1a 0.132 0.000 0.919
Ga 1a 0.435 0.000 0.880
Ga 1b 0.356 0.500 0.721
Ga 2c 0.999 0.775 0.497
Ga 1b 0.900 0.500 0.325
Ga 1b 0.778 0.500 0.103
Ga 2c 0.152 0.721 0.809
Ga 1b 0.207 0.500 0.423
Ga 2c 0.786 0.232 0.215
Ga 1a 0.289 0.000 0.587
Ga 1b 0.098 0.500 0.205
Ba has 9 to 16 neighbours at 3.18–4.49 Å (uncounted ones from 3.64); Ta has 10 to 12 neighbours at 2.62–3.04 Å (uncounted ones from 2.99); Ga has 3 to 12 neighbours at 2.56–3.91 Å (uncounted ones from 2.64).
Volume 21.17 Å³/atom. Energy +1.3 meV/atom.

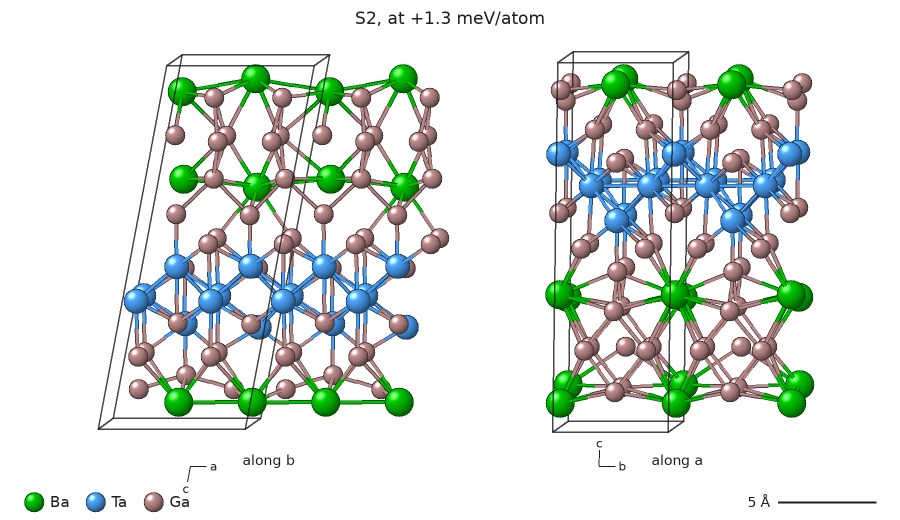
S2, at +1.3 meV/atom, seen along b (left) and along a (right), with its conventional cell outlined.

S3, with 40 atoms in the cell that was calculated:
Cm; a 48.037, b 4.445, c 8.151, α 90.0, β 93.7, γ 90.0
Ba 2a 0.081 0.500 0.295
Ba 2a 0.489 0.500 0.759
Ba 2a 0.350 0.500 0.215
Ba 2a 0.484 0.000 0.260
Ba 2a 0.131 0.500 0.818
Ba 2a 0.390 0.500 0.720
Ta 2a 0.287 0.000 0.395
Ta 2a 0.264 0.500 0.013
Ta 2a 0.210 0.500 0.858
Ta 2a 0.262 0.500 0.659
Ta 2a 0.295 0.000 0.737
Ta 2a 0.201 0.500 0.197
Ta 2a 0.233 0.000 0.507
Ta 2a 0.235 0.000 0.147
Ga 2a 0.182 0.000 0.334
Ga 2a 0.432 0.500 0.078
Ga 2a 0.032 0.000 0.441
Ga 2a 0.131 0.000 0.488
Ga 2a 0.313 0.500 0.532
Ga 2a 0.343 0.000 0.532
Ga 2a 0.316 0.500 0.874
Ga 2a 0.147 0.500 0.314
Ga 2a 0.043 0.500 0.625
Ga 2a 0.254 0.500 0.332
Ga 2a 0.130 0.000 0.135
Ga 2a 0.432 0.500 0.398
Ga 2a 0.349 0.000 0.874
Ga 2a 0.180 0.000 0.678
Ga 2a 0.396 0.000 0.062
Ga 2a 0.200 0.500 0.533
Ga 2a 0.078 0.000 0.948
Ga 2a 0.441 0.000 0.581
Ga 2a 0.040 0.500 0.940
Ga 2a 0.181 0.000 0.996
Ga 2a 0.297 0.000 0.083
Ga 2a 0.395 0.000 0.389
Ga 2a 0.080 0.000 0.627
Ga 2a 0.243 0.000 0.833
Ga 2a 0.442 0.000 0.904
Ga 2a 0.033 0.000 0.114
Ba has 18 to 21 neighbours at 3.12–4.76 Å (uncounted ones from 4.07); Ta has 8 to 12 neighbours at 2.62–3.79 Å (uncounted ones from 2.93); Ga has 2 to 10 neighbours at 2.58–3.94 Å (uncounted ones from 2.71).
Volume 21.71 Å³/atom. Energy +1.3 meV/atom.

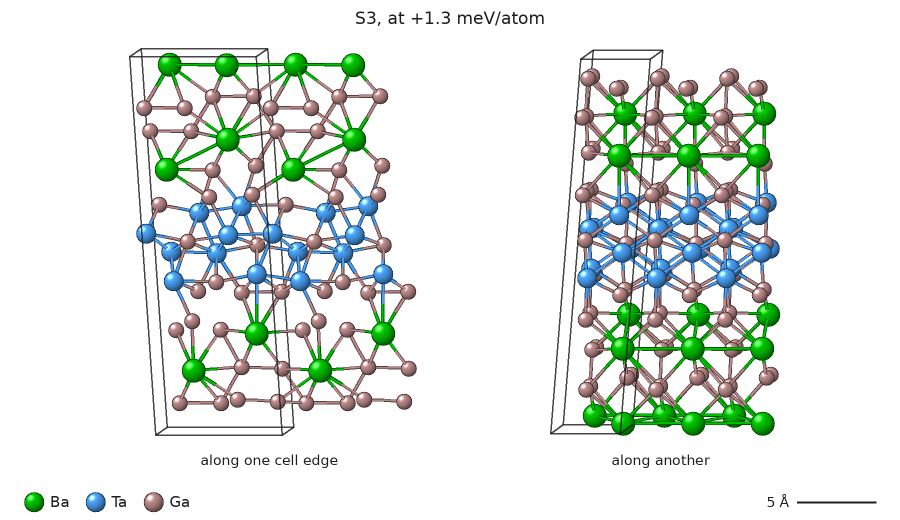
S3, at +1.3 meV/atom, seen along one cell edge (left) and along another (right), with its smallest cell outlined.

S4, with 40 atoms in the cell that was calculated:
P1; a 7.070, b 7.070, c 19.115, α 96.2, β 96.0, γ 115.1
Ba 0.527 0.568 0.078
Ba 0.721 0.229 0.941
Ba 0.677 0.692 0.356
Ba 0.076 0.030 0.089
Ba 0.222 0.727 0.939
Ba 0.190 0.179 0.356
Ta 0.460 0.713 0.655
Ta 0.203 0.958 0.655
Ta 0.877 0.882 0.748
Ta 0.537 0.042 0.567
Ta 0.953 0.206 0.655
Ta 0.708 0.464 0.655
Ta 0.373 0.378 0.741
Ta 0.038 0.541 0.567
Ga 0.442 0.448 0.882
Ga 0.613 0.121 0.724
Ga 0.115 0.894 0.498
Ga 0.161 0.664 0.326
Ga 0.017 0.514 0.104
Ga 0.296 0.020 0.808
Ga 0.468 0.971 0.425
Ga 0.203 0.431 0.217
Ga 0.798 0.801 0.587
Ga 0.360 0.857 0.202
Ga 0.519 0.803 0.809
Ga 0.391 0.619 0.498
Ga 0.922 0.695 0.216
Ga 0.132 0.138 0.916
Ga 0.116 0.618 0.723
Ga 0.617 0.396 0.498
Ga 0.675 0.179 0.326
Ga 0.603 0.100 0.104
Ga 0.798 0.523 0.809
Ga 0.968 0.470 0.426
Ga 0.802 0.030 0.217
Ga 0.297 0.302 0.587
Ga 0.784 0.790 0.918
Ga 0.015 0.301 0.809
Ga 0.891 0.120 0.498
Ga 0.537 0.310 0.216
Ba has 9 to 13 neighbours at 3.16–4.33 Å (uncounted ones from 3.61); Ta has 11 or 12 neighbours at 2.65–3.03 Å (uncounted ones from 3.01); Ga has 3 to 10 neighbours at 2.55–4.11 Å (uncounted ones from 2.70).
Volume 21.21 Å³/atom. Energy +6.8 meV/atom.

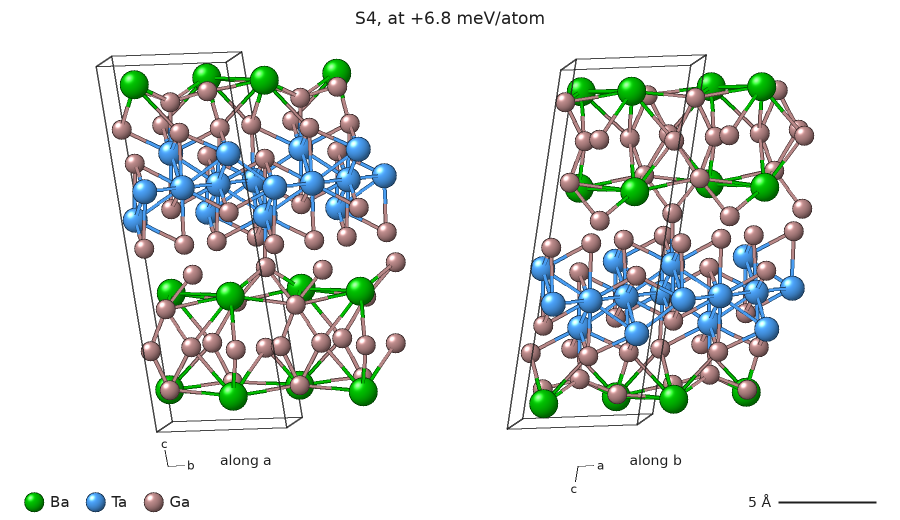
S4, at +6.8 meV/atom, seen along a (left) and along b (right), with its conventional cell outlined.

S5, with 40 atoms in the cell that was calculated:
Cm; a 48.777, b 4.308, c 8.280, α 90.0, β 92.7, γ 90.0
Ba 2a 0.085 0.500 0.187
Ba 2a 0.494 0.500 0.663
Ba 2a 0.356 0.500 0.113
Ba 2a 0.488 0.000 0.160
Ba 2a 0.131 0.500 0.696
Ba 2a 0.395 0.500 0.637
Ta 2a 0.291 0.000 0.564
Ta 2a 0.263 0.500 0.727
Ta 2a 0.191 0.000 0.183
Ta 2a 0.238 0.000 0.891
Ta 2a 0.295 0.000 0.919
Ta 2a 0.207 0.500 0.379
Ta 2a 0.233 0.000 0.545
Ta 2a 0.248 0.000 0.223
Ga 2a 0.176 0.000 0.521
Ga 2a 0.437 0.500 0.988
Ga 2a 0.035 0.000 0.335
Ga 2a 0.128 0.000 0.372
Ga 2a 0.318 0.500 0.764
Ga 2a 0.352 0.000 0.456
Ga 2a 0.322 0.500 0.449
Ga 2a 0.154 0.500 0.240
Ga 2a 0.045 0.500 0.517
Ga 2a 0.264 0.500 0.402
Ga 2a 0.136 0.000 0.045
Ga 2a 0.437 0.500 0.305
Ga 2a 0.348 0.000 0.787
Ga 2a 0.181 0.000 0.851
Ga 2a 0.272 0.500 0.064
Ga 2a 0.401 0.000 0.971
Ga 2a 0.206 0.500 0.713
Ga 2a 0.084 0.000 0.858
Ga 2a 0.217 0.500 0.057
Ga 2a 0.447 0.000 0.489
Ga 2a 0.047 0.500 0.832
Ga 2a 0.305 0.000 0.237
Ga 2a 0.401 0.000 0.297
Ga 2a 0.081 0.000 0.532
Ga 2a 0.447 0.000 0.810
Ga 2a 0.037 0.000 0.010
Ba has 18 to 21 neighbours at 3.31–4.83 Å (uncounted ones from 4.09); Ta has 8 to 12 neighbours at 2.65–3.23 Å (uncounted ones from 2.92); Ga has 5 to 10 neighbours at 2.57–4.17 Å (uncounted ones from 2.76).
Volume 21.72 Å³/atom. Energy +6.8 meV/atom.

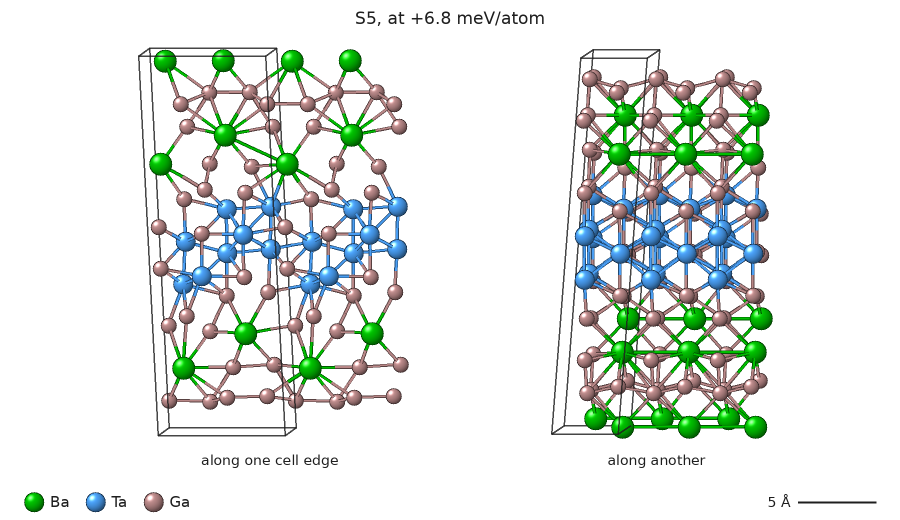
S5, at +6.8 meV/atom, seen along one cell edge (left) and along another (right), with its smallest cell outlined.

S6, with 40 atoms in the cell that was calculated:
Cm; a 74.606, b 5.907, c 3.872, α 90.0, β 90.0, γ 90.0
Ba 2a 0.168 0.500 0.469
Ba 2a 0.453 0.000 0.471
Ba 2a 0.098 0.000 0.469
Ba 2a 0.417 0.500 0.473
Ba 2a 0.205 0.000 0.470
Ba 2a 0.349 0.500 0.472
Ta 4b 0.023 0.248 0.970
Ta 2a 0.500 0.500 0.470
Ta 2a 0.044 0.500 0.470
Ta 4b 0.274 0.748 0.971
Ta 2a 0.251 0.500 0.470
Ta 2a 0.296 0.000 0.471
Ga 2a 0.459 0.500 0.972
Ga 2a 0.005 0.500 0.470
Ga 4b 0.062 0.774 0.970
Ga 2a 0.103 0.500 0.969
Ga 2a 0.166 0.000 0.969
Ga 4b 0.485 0.220 0.970
Ga 2a 0.080 0.500 0.469
Ga 4b 0.133 0.729 0.969
Ga 2a 0.039 0.000 0.470
Ga 2a 0.143 0.000 0.469
Ga 2a 0.210 0.500 0.970
Ga 2a 0.257 0.000 0.471
Ga 4b 0.313 0.274 0.971
Ga 2a 0.356 0.000 0.972
Ga 2a 0.414 0.000 0.972
Ga 4b 0.236 0.220 0.970
Ga 2a 0.331 0.000 0.471
Ga 4b 0.383 0.718 0.973
Ga 2a 0.290 0.500 0.471
Ga 2a 0.389 0.000 0.473
Ba has 13 to 16 neighbours at 3.23–4.04 Å (uncounted ones from 3.64); Ta has 11 or 12 neighbours at 2.63–2.98 Å; Ga has 3 to 10 neighbours at 2.55–4.23 Å (uncounted ones from 2.65).
Volume 21.33 Å³/atom. Energy +7.6 meV/atom.

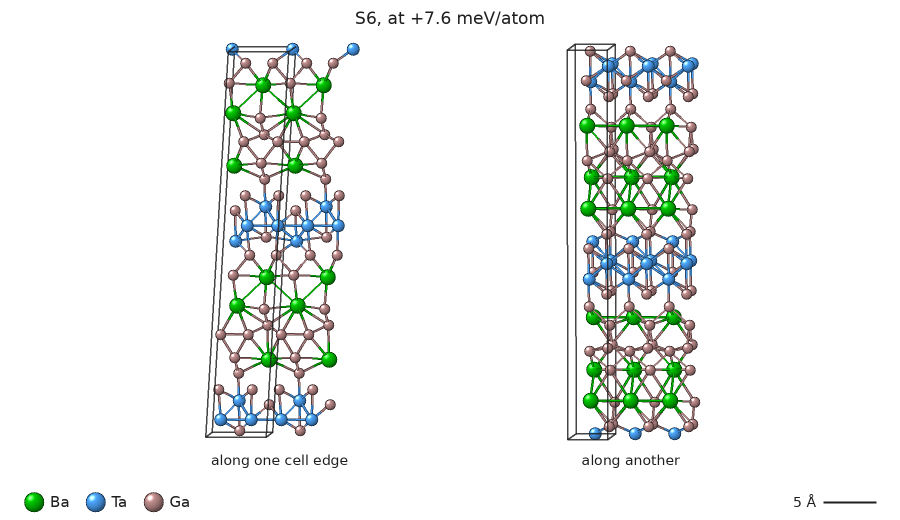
S6, at +7.6 meV/atom, seen along one cell edge (left) and along another (right), with its smallest cell outlined.

S7, with 40 atoms in the cell that was calculated:
Cm; a 49.738, b 4.253, c 8.256, α 90.0, β 97.0, γ 90.0
Ba 2a 0.916 0.500 0.729
Ba 2a 0.507 0.500 0.293
Ba 2a 0.645 0.500 0.918
Ba 2a 0.513 0.000 0.791
Ba 2a 0.871 0.500 0.180
Ba 2a 0.605 0.500 0.354
Ta 2a 0.818 0.000 0.516
Ta 2a 0.704 0.000 0.511
Ta 2a 0.813 0.000 0.873
Ta 2a 0.768 0.000 0.173
Ta 2a 0.711 0.000 0.159
Ta 2a 0.790 0.500 0.682
Ta 2a 0.761 0.000 0.506
Ta 2a 0.755 0.000 0.838
Ga 2a 0.563 0.500 0.989
Ga 2a 0.966 0.000 0.597
Ga 2a 0.871 0.000 0.520
Ga 2a 0.684 0.500 0.284
Ga 2a 0.647 0.000 0.564
Ga 2a 0.677 0.500 0.600
Ga 2a 0.845 0.500 0.722
Ga 2a 0.954 0.500 0.408
Ga 2a 0.734 0.500 0.654
Ga 2a 0.869 0.000 0.851
Ga 2a 0.566 0.500 0.675
Ga 2a 0.654 0.000 0.242
Ga 2a 0.823 0.000 0.199
Ga 2a 0.732 0.500 0.998
Ga 2a 0.598 0.000 0.009
Ga 2a 0.793 0.500 0.352
Ga 2a 0.920 0.000 0.071
Ga 2a 0.788 0.500 0.010
Ga 2a 0.738 0.500 0.329
Ga 2a 0.555 0.000 0.485
Ga 2a 0.956 0.500 0.096
Ga 2a 0.698 0.000 0.835
Ga 2a 0.601 0.000 0.690
Ga 2a 0.919 0.000 0.394
Ga 2a 0.554 0.000 0.163
Ga 2a 0.966 0.000 0.923
Ba has 17 to 20 neighbours at 3.21–4.86 Å (uncounted ones from 4.00); Ta has 7 to 12 neighbours at 2.64–3.13 Å (uncounted ones from 2.92); Ga has 5 to 12 neighbours at 2.57–4.02 Å (uncounted ones from 2.68).
Volume 21.67 Å³/atom. Energy +8.3 meV/atom.

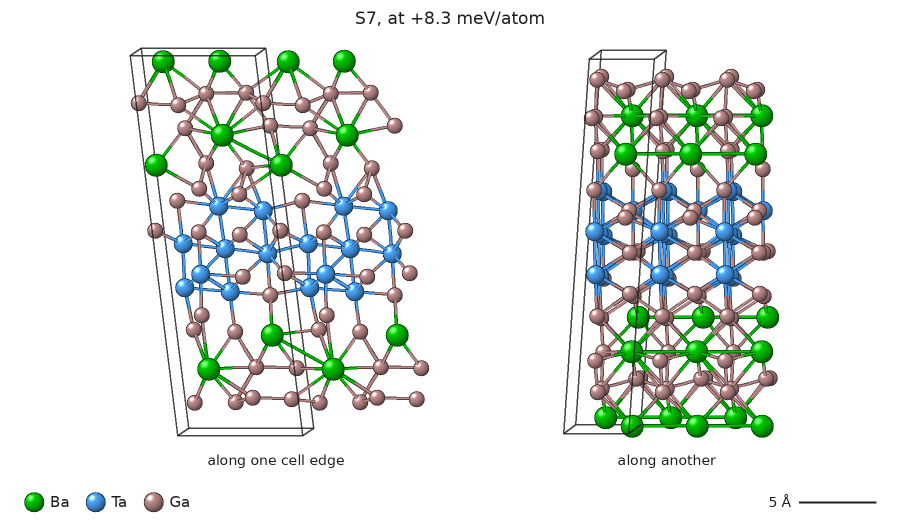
S7, at +8.3 meV/atom, seen along one cell edge (left) and along another (right), with its smallest cell outlined.

S8, with 40 atoms in the cell that was calculated:
Cm; a 48.873, b 4.404, c 8.155, α 90.0, β 98.9, γ 90.0
Ba 2a 0.585 0.000 0.287
Ba 2a 0.994 0.000 0.702
Ba 2a 0.855 0.000 0.074
Ba 2a 0.988 0.500 0.201
Ba 2a 0.634 0.000 0.839
Ba 2a 0.894 0.000 0.613
Ta 2a 0.790 0.500 0.500
Ta 2a 0.769 0.000 0.106
Ta 2a 0.713 0.000 0.921
Ta 2a 0.764 0.000 0.750
Ta 2a 0.798 0.500 0.848
Ta 2a 0.705 0.000 0.256
Ta 2a 0.736 0.500 0.579
Ta 2a 0.739 0.500 0.222
Ga 2a 0.685 0.500 0.383
Ga 2a 0.937 0.000 0.993
Ga 2a 0.536 0.500 0.407
Ga 2a 0.634 0.500 0.509
Ga 2a 0.817 0.000 0.694
Ga 2a 0.850 0.500 0.416
Ga 2a 0.818 0.000 0.371
Ga 2a 0.651 0.000 0.340
Ga 2a 0.547 0.000 0.597
Ga 2a 0.756 0.000 0.419
Ga 2a 0.633 0.500 0.153
Ga 2a 0.937 0.000 0.312
Ga 2a 0.849 0.500 0.744
Ga 2a 0.683 0.500 0.727
Ga 2a 0.901 0.500 0.953
Ga 2a 0.702 0.000 0.591
Ga 2a 0.582 0.500 0.940
Ga 2a 0.945 0.500 0.501
Ga 2a 0.544 0.000 0.910
Ga 2a 0.685 0.500 0.045
Ga 2a 0.803 0.500 0.175
Ga 2a 0.900 0.500 0.279
Ga 2a 0.584 0.500 0.621
Ga 2a 0.746 0.500 0.911
Ga 2a 0.947 0.500 0.823
Ga 2a 0.536 0.500 0.081
Ba has 18 to 21 neighbours at 3.17–4.81 Å (uncounted ones from 4.04); Ta has 9 to 12 neighbours at 2.62–3.81 Å (uncounted ones from 2.97); Ga has 4 to 10 neighbours at 2.58–3.96 Å (uncounted ones from 2.70).
Volume 21.68 Å³/atom. Energy +8.4 meV/atom.

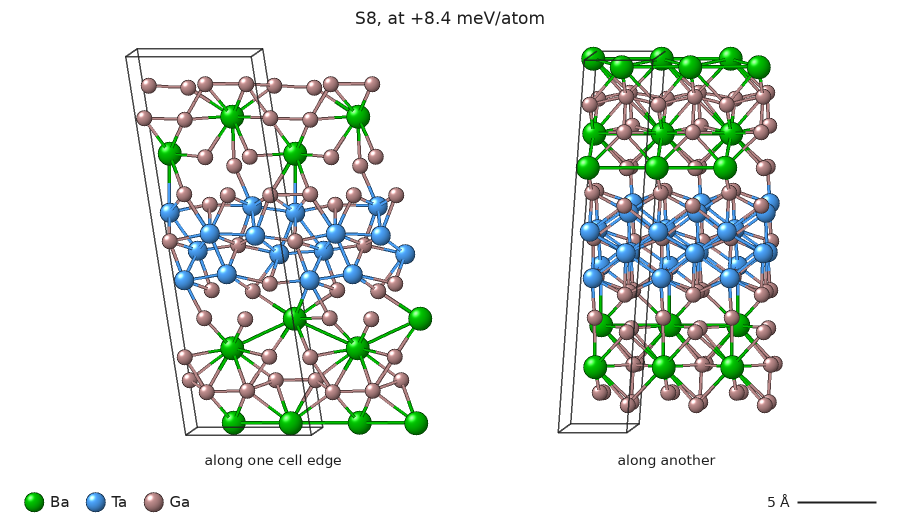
S8, at +8.4 meV/atom, seen along one cell edge (left) and along another (right), with its smallest cell outlined.

S9, with 40 atoms in the cell that was calculated:
Cm; a 48.731, b 4.304, c 8.295, α 90.0, β 92.0, γ 90.0
Ba 2a 0.586 0.000 0.178
Ba 2a 0.995 0.000 0.658
Ba 2a 0.857 0.000 0.120
Ba 2a 0.989 0.500 0.161
Ba 2a 0.631 0.000 0.696
Ba 2a 0.896 0.000 0.644
Ta 2a 0.793 0.500 0.574
Ta 2a 0.709 0.000 0.043
Ta 2a 0.763 0.000 0.742
Ta 2a 0.691 0.500 0.225
Ta 2a 0.736 0.500 0.896
Ta 2a 0.794 0.500 0.927
Ta 2a 0.736 0.500 0.550
Ta 2a 0.748 0.500 0.230
Ga 2a 0.680 0.500 0.553
Ga 2a 0.938 0.000 0.991
Ga 2a 0.537 0.500 0.332
Ga 2a 0.636 0.500 0.345
Ga 2a 0.819 0.000 0.778
Ga 2a 0.853 0.500 0.465
Ga 2a 0.825 0.000 0.462
Ga 2a 0.655 0.000 0.152
Ga 2a 0.548 0.000 0.515
Ga 2a 0.769 0.000 0.411
Ga 2a 0.630 0.500 0.015
Ga 2a 0.937 0.000 0.308
Ga 2a 0.849 0.500 0.795
Ga 2a 0.678 0.500 0.881
Ga 2a 0.767 0.000 0.067
Ga 2a 0.902 0.500 0.977
Ga 2a 0.707 0.000 0.714
Ga 2a 0.582 0.500 0.832
Ga 2a 0.947 0.500 0.492
Ga 2a 0.546 0.000 0.829
Ga 2a 0.805 0.500 0.242
Ga 2a 0.902 0.500 0.303
Ga 2a 0.585 0.500 0.507
Ga 2a 0.948 0.500 0.812
Ga 2a 0.536 0.500 0.006
Ga 2a 0.715 0.000 0.371
Ba has 18 to 21 neighbours at 3.30–4.83 Å (uncounted ones from 4.05); Ta has 8 to 12 neighbours at 2.65–3.40 Å (uncounted ones from 2.92); Ga has 5 to 10 neighbours at 2.56–4.15 Å (uncounted ones from 2.84).
Volume 21.73 Å³/atom. Energy +8.6 meV/atom.

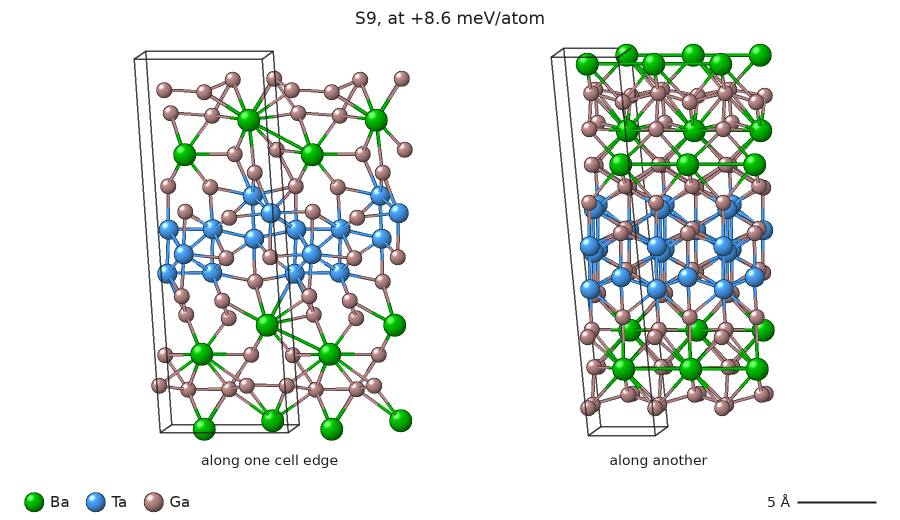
S9, at +8.6 meV/atom, seen along one cell edge (left) and along another (right), with its smallest cell outlined.

S10, with 40 atoms in the cell that was calculated:
Pm; a 8.151, b 4.412, c 24.101, α 90.0, β 90.7, γ 90.0
Ba 1a 0.307 0.000 0.859
Ba 1a 0.297 0.000 0.672
Ba 1a 0.790 0.000 0.400
Ba 1b 0.800 0.500 0.671
Ba 1a 0.804 0.000 0.959
Ba 1a 0.290 0.000 0.478
Ta 1b 0.298 0.500 0.269
Ta 1a 0.671 0.000 0.228
Ta 1a 0.801 0.000 0.116
Ta 1a 0.023 0.000 0.219
Ta 1b 0.959 0.500 0.287
Ta 1a 0.457 0.000 0.099
Ta 1b 0.165 0.500 0.162
Ta 1b 0.525 0.500 0.167
Ga 1b 0.311 0.500 0.060
Ga 1a 0.952 0.000 0.564
Ga 1b 0.488 0.500 0.955
Ga 1b 0.134 0.500 0.958
Ga 1a 0.131 0.000 0.324
Ga 1b 0.443 0.500 0.390
Ga 1b 0.114 0.500 0.387
Ga 1a 0.320 0.000 0.991
Ga 1a 0.645 0.000 0.777
Ga 1a 0.346 0.000 0.203
Ga 1a 0.455 0.000 0.326
Ga 1a 0.635 0.000 0.565
Ga 1b 0.469 0.500 0.762
Ga 1b 0.965 0.500 0.056
Ga 1b 0.957 0.500 0.491
Ga 1a 0.120 0.000 0.095
Ga 1b 0.652 0.500 0.854
Ga 1b 0.457 0.500 0.582
Ga 1b 0.135 0.500 0.763
Ga 1b 0.648 0.500 0.059
Ga 1b 0.637 0.500 0.295
Ga 1b 0.630 0.500 0.491
Ga 1b 0.973 0.500 0.858
Ga 1b 0.844 0.500 0.182
Ga 1b 0.131 0.500 0.583
Ga 1a 0.959 0.000 0.782
Ba has 18 to 21 neighbours at 3.17–4.77 Å (uncounted ones from 4.03); Ta has 9 to 12 neighbours at 2.62–3.80 Å (uncounted ones from 2.97); Ga has 4 to 10 neighbours at 2.56–4.15 Å (uncounted ones from 2.70).
Volume 21.66 Å³/atom. Energy +9.7 meV/atom.

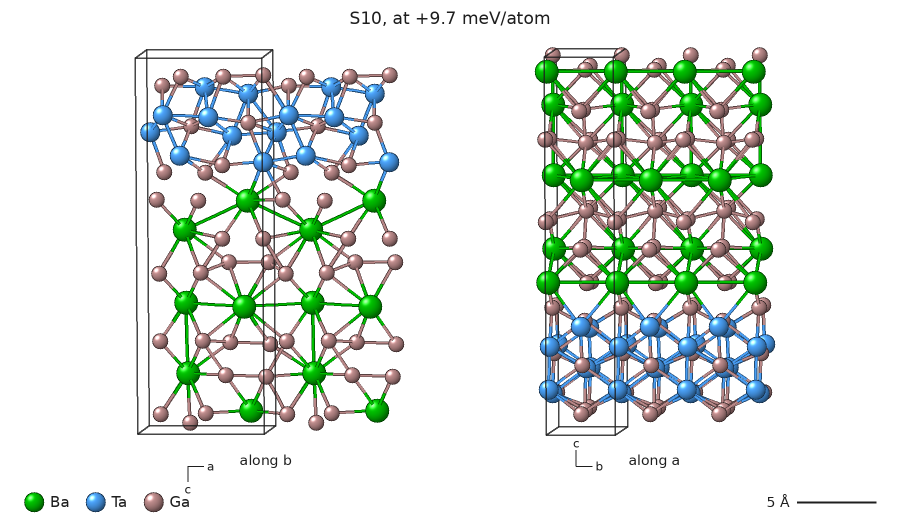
S10, at +9.7 meV/atom, seen along b (left) and along a (right), with its conventional cell outlined.

S11, with 40 atoms in the cell that was calculated:
Cm; a 48.486, b 4.421, c 8.186, α 90.0, β 98.4, γ 90.0
Ba 2a 0.086 0.500 0.321
Ba 2a 0.493 0.500 0.739
Ba 2a 0.354 0.500 0.113
Ba 2a 0.488 0.000 0.237
Ba 2a 0.131 0.500 0.868
Ba 2a 0.394 0.500 0.657
Ta 2a 0.298 0.000 0.526
Ta 2a 0.267 0.500 0.227
Ta 2a 0.206 0.500 0.941
Ta 2a 0.265 0.500 0.573
Ta 2a 0.237 0.000 0.699
Ta 2a 0.292 0.000 0.859
Ta 2a 0.211 0.500 0.284
Ta 2a 0.239 0.000 0.050
Ga 2a 0.189 0.000 0.432
Ga 2a 0.436 0.500 0.032
Ga 2a 0.037 0.000 0.440
Ga 2a 0.135 0.000 0.532
Ga 2a 0.317 0.500 0.748
Ga 2a 0.352 0.000 0.453
Ga 2a 0.320 0.500 0.414
Ga 2a 0.153 0.500 0.357
Ga 2a 0.046 0.500 0.629
Ga 2a 0.131 0.000 0.185
Ga 2a 0.435 0.500 0.351
Ga 2a 0.348 0.000 0.787
Ga 2a 0.181 0.000 0.770
Ga 2a 0.260 0.500 0.895
Ga 2a 0.399 0.000 0.997
Ga 2a 0.204 0.500 0.614
Ga 2a 0.082 0.000 0.975
Ga 2a 0.446 0.000 0.539
Ga 2a 0.045 0.500 0.944
Ga 2a 0.182 0.000 0.094
Ga 2a 0.301 0.000 0.184
Ga 2a 0.399 0.000 0.323
Ga 2a 0.084 0.000 0.652
Ga 2a 0.446 0.000 0.861
Ga 2a 0.036 0.000 0.115
Ga 2a 0.245 0.000 0.377
Ba has 17 to 21 neighbours at 3.14–4.77 Å (uncounted ones from 3.99); Ta has 8 to 12 neighbours at 2.63–3.60 Å (uncounted ones from 2.92); Ga has 5 to 10 neighbours at 2.59–3.95 Å (uncounted ones from 2.71).
Volume 21.70 Å³/atom. Energy +10.3 meV/atom.

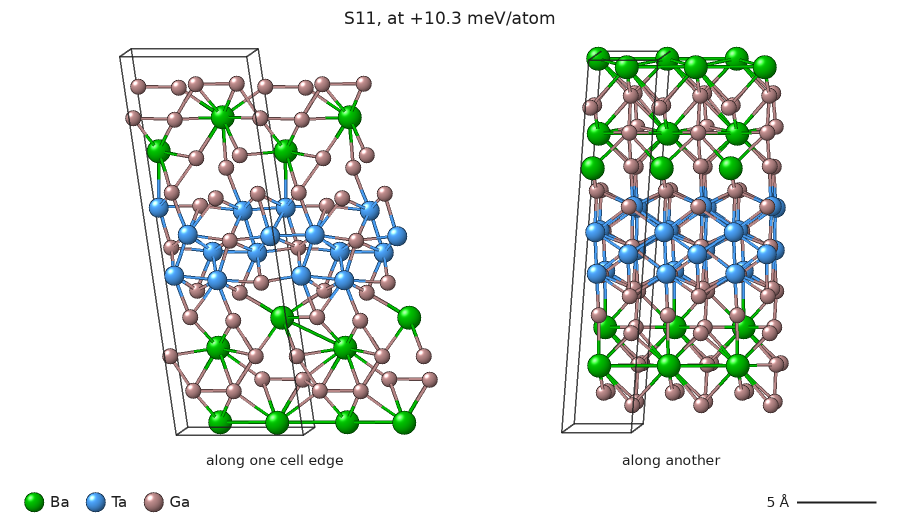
S11, at +10.3 meV/atom, seen along one cell edge (left) and along another (right), with its smallest cell outlined.

S12, with 40 atoms in the cell that was calculated:
Pm; a 7.984, b 4.439, c 24.695, α 90.0, β 91.4, γ 90.0
Ba 1a 0.730 0.000 0.160
Ba 1a 0.737 0.000 0.349
Ba 1a 0.259 0.000 0.628
Ba 1b 0.243 0.500 0.360
Ba 1a 0.226 0.000 0.038
Ba 1a 0.754 0.000 0.540
Ta 1b 0.653 0.500 0.963
Ta 1b 0.743 0.500 0.749
Ta 1a 0.297 0.000 0.782
Ta 1a 0.161 0.000 0.883
Ta 1a 0.949 0.000 0.781
Ta 1a 0.514 0.000 0.909
Ta 1b 0.796 0.500 0.859
Ta 1b 0.449 0.500 0.837
Ga 1a 0.405 0.000 0.463
Ga 1a 0.395 0.000 0.262
Ga 1b 0.888 0.500 0.052
Ga 1a 0.085 0.000 0.458
Ga 1b 0.604 0.500 0.640
Ga 1b 0.934 0.500 0.627
Ga 1a 0.653 0.000 0.023
Ga 1b 0.395 0.500 0.158
Ga 1a 0.632 0.000 0.808
Ga 1a 0.799 0.000 0.677
Ga 1a 0.202 0.000 0.173
Ga 1b 0.565 0.500 0.253
Ga 1b 0.012 0.500 0.953
Ga 1b 0.096 0.500 0.531
Ga 1a 0.848 0.000 0.922
Ga 1b 0.537 0.500 0.066
Ga 1b 0.584 0.500 0.445
Ga 1b 0.913 0.500 0.248
Ga 1b 0.321 0.500 0.938
Ga 1b 0.409 0.500 0.724
Ga 1b 0.424 0.500 0.537
Ga 1b 0.044 0.500 0.145
Ga 1b 0.112 0.500 0.823
Ga 1b 0.091 0.500 0.719
Ga 1b 0.907 0.500 0.442
Ga 1a 0.070 0.000 0.270
Ba has 18 to 22 neighbours at 3.34–5.03 Å (uncounted ones from 4.11); Ta has 9 to 13 neighbours at 2.62–3.80 Å (uncounted ones from 2.95); Ga has 6 to 10 neighbours at 2.51–3.91 Å (uncounted ones from 2.83).
Volume 21.88 Å³/atom. Energy +10.9 meV/atom.

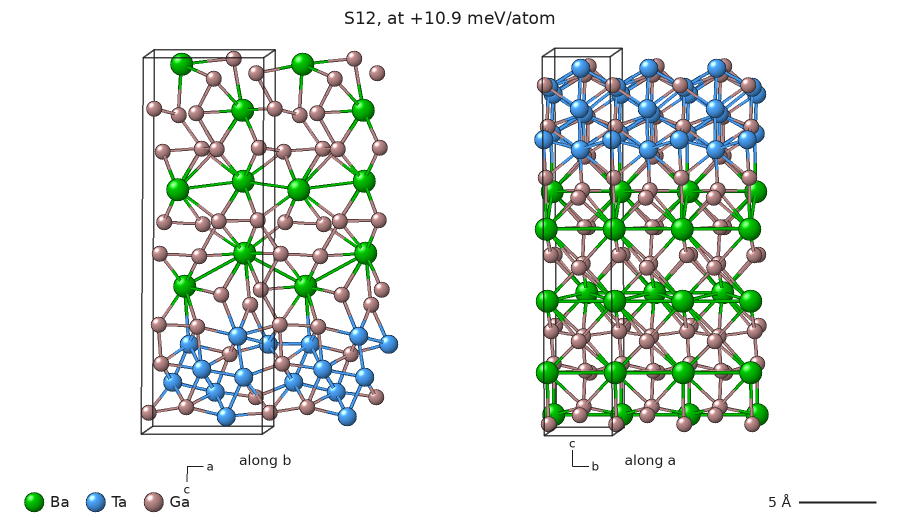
S12, at +10.9 meV/atom, seen along b (left) and along a (right), with its conventional cell outlined.

S13, with 40 atoms in the cell that was calculated:
Cm; a 48.346, b 4.468, c 8.143, α 90.0, β 99.5, γ 90.0
Ba 2a 0.086 0.500 0.343
Ba 2a 0.493 0.500 0.751
Ba 2a 0.353 0.500 0.108
Ba 2a 0.488 0.000 0.246
Ba 2a 0.132 0.500 0.893
Ba 2a 0.393 0.500 0.656
Ta 2a 0.299 0.000 0.515
Ta 2a 0.267 0.500 0.176
Ta 2a 0.201 0.500 0.647
Ta 2a 0.266 0.500 0.536
Ta 2a 0.236 0.000 0.637
Ta 2a 0.289 0.000 0.846
Ta 2a 0.213 0.500 0.313
Ta 2a 0.236 0.000 0.999
Ga 2a 0.189 0.000 0.434
Ga 2a 0.435 0.500 0.035
Ga 2a 0.037 0.000 0.456
Ga 2a 0.136 0.000 0.557
Ga 2a 0.315 0.500 0.744
Ga 2a 0.352 0.000 0.445
Ga 2a 0.319 0.500 0.401
Ga 2a 0.154 0.500 0.372
Ga 2a 0.045 0.500 0.642
Ga 2a 0.131 0.000 0.207
Ga 2a 0.435 0.500 0.355
Ga 2a 0.346 0.000 0.784
Ga 2a 0.181 0.000 0.777
Ga 2a 0.254 0.500 0.843
Ga 2a 0.398 0.000 0.994
Ga 2a 0.082 0.000 0.001
Ga 2a 0.203 0.500 0.982
Ga 2a 0.446 0.000 0.544
Ga 2a 0.045 0.500 0.961
Ga 2a 0.181 0.000 0.116
Ga 2a 0.301 0.000 0.171
Ga 2a 0.399 0.000 0.322
Ga 2a 0.083 0.000 0.679
Ga 2a 0.445 0.000 0.865
Ga 2a 0.035 0.000 0.130
Ga 2a 0.248 0.000 0.328
Ba has 18 to 20 neighbours at 3.13–4.76 Å (uncounted ones from 3.94); Ta has 9 to 11 neighbours at 2.60–3.35 Å (uncounted ones from 2.93); Ga has 5 to 10 neighbours at 2.55–3.90 Å (uncounted ones from 2.75).
Volume 21.69 Å³/atom. Energy +11.6 meV/atom.

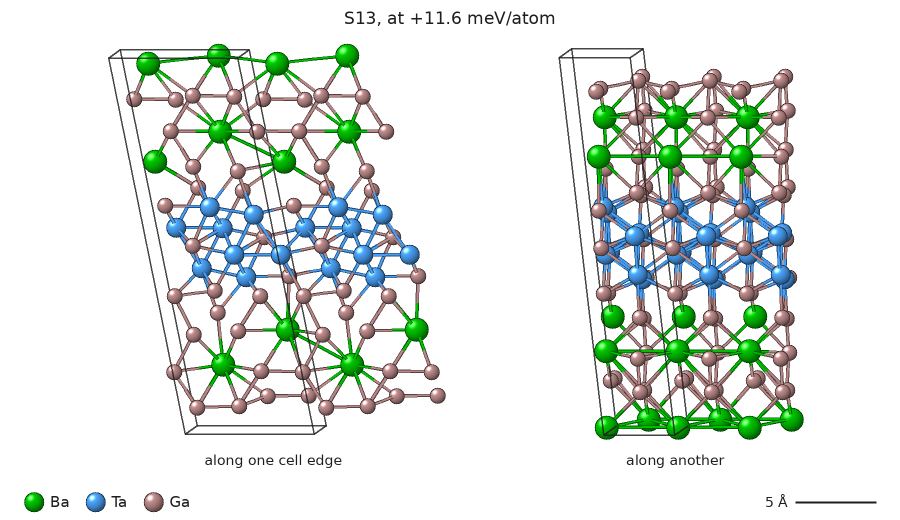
S13, at +11.6 meV/atom, seen along one cell edge (left) and along another (right), with its smallest cell outlined.

S14, with 40 atoms in the cell that was calculated:
Cm; a 11.754, b 7.726, c 19.072, α 90.0, β 98.9, γ 90.0
Ba 2a 0.349 0.000 0.399
Ba 2a 0.115 0.000 0.543
Ba 2a 0.281 0.000 0.127
Ba 2a 0.848 0.000 0.395
Ba 2a 0.656 0.000 0.543
Ba 2a 0.781 0.000 0.127
Ta 4b 0.333 0.751 0.830
Ta 4b 0.581 0.751 0.830
Ta 2a 0.184 0.000 0.746
Ta 2a 0.479 0.000 0.918
Ta 2a 0.688 0.000 0.746
Ta 2a 0.979 0.000 0.917
Ga 4b 0.390 0.811 0.561
Ga 2a 0.439 0.000 0.759
Ga 4b 0.633 0.750 0.985
Ga 4b 0.538 0.250 0.154
Ga 4b 0.596 0.250 0.385
Ga 4b 0.544 0.753 0.673
Ga 2a 0.014 0.000 0.057
Ga 4b 0.706 0.251 0.262
Ga 2a 0.224 0.000 0.897
Ga 2a 0.071 0.000 0.289
Ga 4b 0.292 0.753 0.673
Ga 4b 0.358 0.750 0.985
Ga 4b 0.424 0.249 0.262
Ga 2a 0.939 0.000 0.758
Ga 2a 0.514 0.000 0.057
Ga 2a 0.724 0.000 0.897
Ga 2a 0.572 0.000 0.289
Ba has 14 to 16 neighbours at 3.22–4.17 Å (uncounted ones from 3.94); Ta has 12 neighbours at 2.63–3.84 Å (uncounted ones from 3.85); Ga has 3 to 10 neighbours at 2.56–4.25 Å (uncounted ones from 2.66).
Volume 21.39 Å³/atom. Energy +12.2 meV/atom.

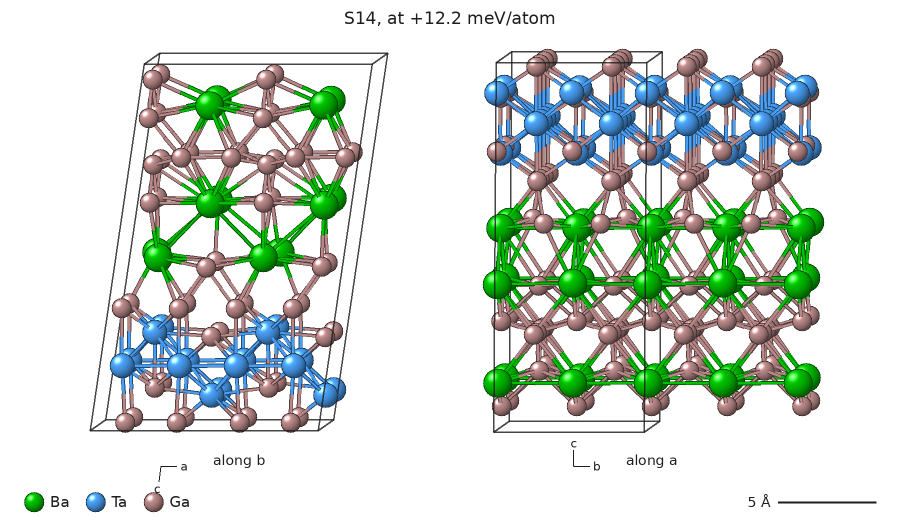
S14, at +12.2 meV/atom, seen along b (left) and along a (right), with its conventional cell outlined.

S15, with 60 atoms in the cell that was calculated:
Pm; a 17.749, b 3.851, c 18.803, α 90.0, β 90.1, γ 90.0
Ba 1b 0.001 0.500 0.079
Ba 1b 0.167 0.500 0.930
Ba 1b 0.001 0.500 0.351
Ba 1b 0.333 0.500 0.078
Ba 1b 0.495 0.500 0.934
Ba 1b 0.332 0.500 0.352
Ba 1b 0.664 0.500 0.090
Ba 1b 0.840 0.500 0.934
Ba 1b 0.667 0.500 0.351
Ta 1a 0.083 0.000 0.651
Ta 1a 0.251 0.000 0.652
Ta 1b 0.999 0.500 0.742
Ta 1b 0.167 0.500 0.564
Ta 1a 0.415 0.000 0.650
Ta 1a 0.582 0.000 0.646
Ta 1b 0.335 0.500 0.743
Ta 1b 0.499 0.500 0.561
Ta 1a 0.751 0.000 0.646
Ta 1a 0.918 0.000 0.650
Ta 1b 0.667 0.500 0.729
Ta 1b 0.834 0.500 0.560
Ga 1a 0.000 0.000 0.903
Ga 1b 0.167 0.500 0.721
Ga 1a 0.258 0.000 0.496
Ga 1a 0.167 0.000 0.324
Ga 1a 0.167 0.000 0.093
Ga 1a 0.240 0.000 0.802
Ga 1b 0.166 0.500 0.423
Ga 1a 0.073 0.000 0.215
Ga 1b 0.001 0.500 0.585
Ga 1b 0.168 0.500 0.192
Ga 1a 0.094 0.000 0.802
Ga 1a 0.076 0.000 0.495
Ga 1a 0.265 0.000 0.216
Ga 1a 0.335 0.000 0.904
Ga 1b 0.500 0.500 0.716
Ga 1a 0.590 0.000 0.491
Ga 1a 0.497 0.000 0.325
Ga 1a 0.498 0.000 0.101
Ga 1a 0.579 0.000 0.802
Ga 1b 0.499 0.500 0.421
Ga 1a 0.413 0.000 0.213
Ga 1b 0.333 0.500 0.585
Ga 1b 0.667 0.500 0.867
Ga 1a 0.432 0.000 0.801
Ga 1a 0.408 0.000 0.494
Ga 1a 0.582 0.000 0.215
Ga 1a 0.670 0.000 0.954
Ga 1b 0.834 0.500 0.716
Ga 1a 0.926 0.000 0.494
Ga 1a 0.835 0.000 0.324
Ga 1a 0.834 0.000 0.092
Ga 1a 0.902 0.000 0.800
Ga 1b 0.834 0.500 0.420
Ga 1a 0.737 0.000 0.219
Ga 1b 0.667 0.500 0.578
Ga 1b 0.833 0.500 0.189
Ga 1a 0.755 0.000 0.803
Ga 1a 0.742 0.000 0.492
Ga 1a 0.928 0.000 0.215
Ba has 11 to 16 neighbours at 3.21–4.30 Å (uncounted ones from 3.62); Ta has 11 or 12 neighbours at 2.61–3.01 Å (uncounted ones from 3.00); Ga has 3 to 10 neighbours at 2.52–4.22 Å (uncounted ones from 2.65).
Volume 21.42 Å³/atom. Energy +12.8 meV/atom.

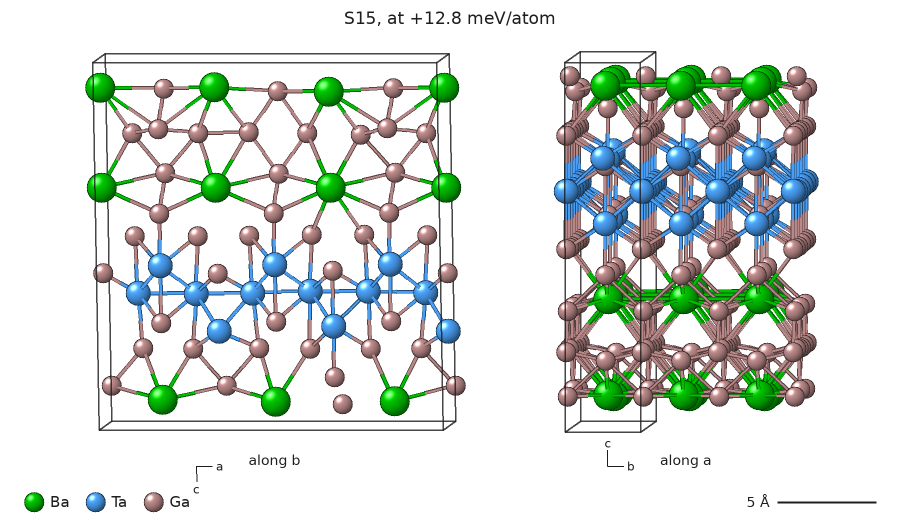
S15, at +12.8 meV/atom, seen along b (left) and along a (right), with its conventional cell outlined.

S16, with 40 atoms in the cell that was calculated:
Pm; a 8.129, b 4.368, c 24.344, α 90.0, β 91.2, γ 90.0
Ba 1b 0.311 0.500 0.859
Ba 1b 0.304 0.500 0.673
Ba 1b 0.788 0.500 0.401
Ba 1a 0.799 0.000 0.672
Ba 1b 0.822 0.500 0.957
Ba 1b 0.287 0.500 0.480
Ta 1a 0.293 0.000 0.267
Ta 1b 0.642 0.500 0.228
Ta 1b 0.180 0.500 0.095
Ta 1b 0.837 0.500 0.115
Ta 1b 0.002 0.500 0.221
Ta 1a 0.950 0.000 0.288
Ta 1a 0.125 0.000 0.161
Ta 1a 0.492 0.000 0.160
Ga 1a 0.327 0.000 0.059
Ga 1b 0.952 0.500 0.566
Ga 1a 0.495 0.000 0.957
Ga 1a 0.139 0.000 0.956
Ga 1b 0.128 0.500 0.324
Ga 1a 0.441 0.000 0.392
Ga 1a 0.114 0.000 0.387
Ga 1b 0.318 0.500 0.989
Ga 1b 0.652 0.500 0.782
Ga 1b 0.322 0.500 0.197
Ga 1b 0.449 0.500 0.326
Ga 1b 0.635 0.500 0.566
Ga 1a 0.474 0.000 0.763
Ga 1a 0.985 0.000 0.056
Ga 1a 0.954 0.000 0.493
Ga 1a 0.646 0.000 0.858
Ga 1a 0.457 0.000 0.582
Ga 1a 0.140 0.000 0.762
Ga 1a 0.671 0.000 0.056
Ga 1a 0.629 0.000 0.301
Ga 1a 0.627 0.000 0.492
Ga 1a 0.967 0.000 0.854
Ga 1a 0.808 0.000 0.186
Ga 1a 0.131 0.000 0.585
Ga 1b 0.965 0.500 0.777
Ga 1b 0.517 0.500 0.091
Ba has 18 to 20 neighbours at 3.17–4.75 Å (uncounted ones from 3.99); Ta has 10 to 13 neighbours at 2.63–3.84 Å (uncounted ones from 3.01); Ga has 4 to 10 neighbours at 2.55–3.83 Å (uncounted ones from 2.67).
Volume 21.60 Å³/atom. Energy +13.4 meV/atom.

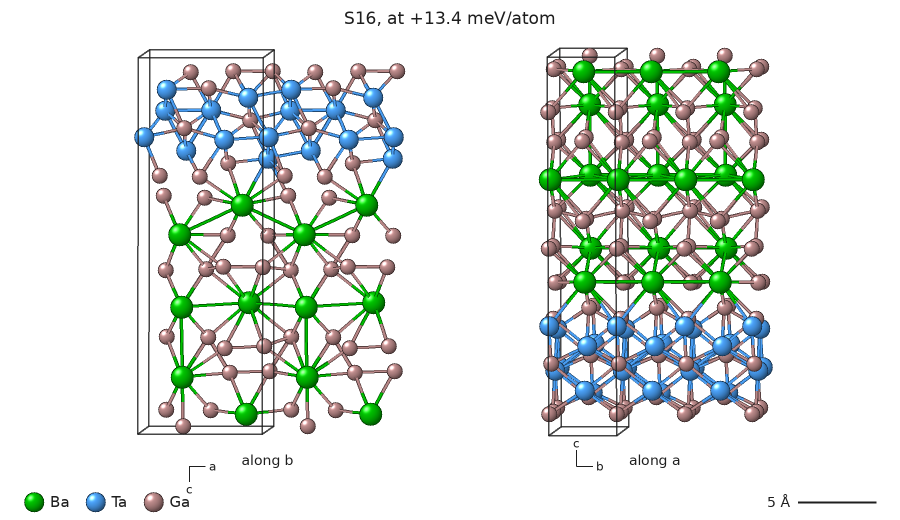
S16, at +13.4 meV/atom, seen along b (left) and along a (right), with its conventional cell outlined.

S17, with 40 atoms in the cell that was calculated:
Cm; a 11.802, b 7.733, c 19.041, α 90.0, β 98.9, γ 90.0
Ba 2a 0.546 0.000 0.924
Ba 2a 0.818 0.000 0.073
Ba 2a 0.726 0.000 0.648
Ba 2a 0.046 0.000 0.925
Ba 2a 0.348 0.000 0.073
Ba 2a 0.226 0.000 0.648
Ta 4b 0.528 0.750 0.350
Ta 4b 0.276 0.250 0.350
Ta 2a 0.630 0.000 0.260
Ta 2a 0.923 0.000 0.436
Ta 2a 0.129 0.000 0.259
Ta 2a 0.424 0.000 0.436
Ga 4b 0.589 0.691 0.096
Ga 2a 0.885 0.000 0.280
Ga 4b 0.304 0.250 0.505
Ga 4b 0.626 0.750 0.788
Ga 4b 0.294 0.250 0.919
Ga 4b 0.254 0.249 0.199
Ga 2a 0.958 0.000 0.576
Ga 4b 0.397 0.250 0.788
Ga 2a 0.668 0.000 0.415
Ga 2a 0.771 0.000 0.826
Ga 4b 0.475 0.251 0.199
Ga 4b 0.578 0.750 0.505
Ga 4b 0.482 0.250 0.669
Ga 2a 0.384 0.000 0.280
Ga 2a 0.458 0.000 0.576
Ga 2a 0.168 0.000 0.415
Ga 2a 0.271 0.000 0.826
Ba has 12 to 16 neighbours at 3.24–4.19 Å (uncounted ones from 3.64); Ta has 11 or 12 neighbours at 2.63–2.98 Å; Ga has 5 to 10 neighbours at 2.58–4.03 Å (uncounted ones from 2.78).
Volume 21.46 Å³/atom. Energy +13.9 meV/atom.

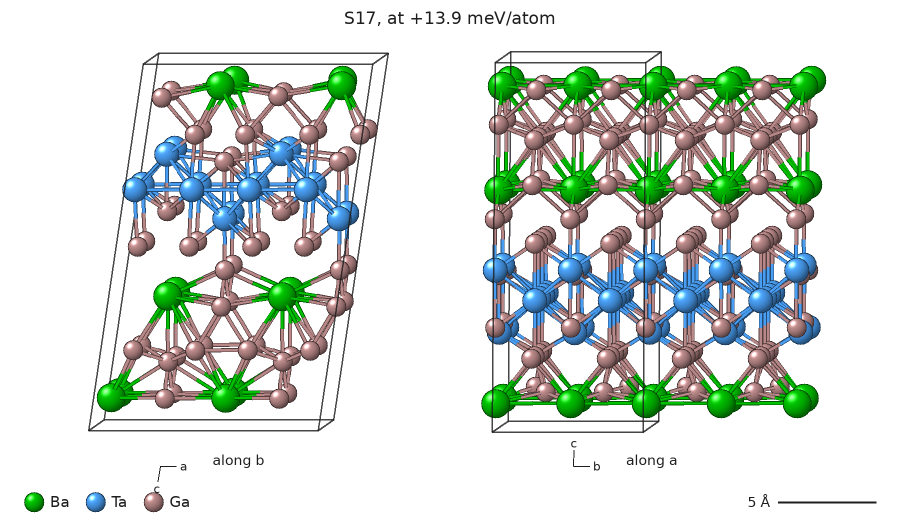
S17, at +13.9 meV/atom, seen along b (left) and along a (right), with its conventional cell outlined.

S18, with 40 atoms in the cell that was calculated:
Cm; a 48.303, b 4.402, c 8.165, α 90.0, β 92.8, γ 90.0
Ba 2a 0.165 0.000 0.268
Ba 2a 0.067 0.000 0.238
Ba 2a 0.434 0.000 0.197
Ba 2a 0.072 0.500 0.741
Ba 2a 0.212 0.000 0.780
Ba 2a 0.473 0.000 0.712
Ta 2a 0.369 0.500 0.664
Ta 2a 0.348 0.000 0.272
Ta 2a 0.291 0.000 0.133
Ta 2a 0.342 0.000 0.921
Ta 2a 0.376 0.500 0.006
Ta 2a 0.284 0.000 0.475
Ta 2a 0.315 0.500 0.761
Ta 2a 0.319 0.500 0.414
Ga 2a 0.260 0.500 0.617
Ga 2a 0.024 0.000 0.567
Ga 2a 0.210 0.500 0.101
Ga 2a 0.213 0.500 0.445
Ga 2a 0.396 0.000 0.843
Ga 2a 0.429 0.500 0.541
Ga 2a 0.427 0.500 0.871
Ga 2a 0.233 0.000 0.260
Ga 2a 0.125 0.000 0.914
Ga 2a 0.337 0.000 0.594
Ga 2a 0.397 0.000 0.518
Ga 2a 0.026 0.000 0.887
Ga 2a 0.114 0.500 0.091
Ga 2a 0.259 0.500 0.964
Ga 2a 0.479 0.500 0.047
Ga 2a 0.281 0.000 0.809
Ga 2a 0.161 0.500 0.931
Ga 2a 0.015 0.500 0.064
Ga 2a 0.115 0.500 0.414
Ga 2a 0.268 0.500 0.278
Ga 2a 0.382 0.500 0.329
Ga 2a 0.479 0.500 0.374
Ga 2a 0.161 0.500 0.609
Ga 2a 0.324 0.500 0.093
Ga 2a 0.016 0.500 0.383
Ga 2a 0.124 0.000 0.596
Ba has 19 to 21 neighbours at 3.23–4.82 Å (uncounted ones from 4.13); Ta has 8 to 12 neighbours at 2.64–3.82 Å (uncounted ones from 2.93); Ga has 6 to 10 neighbours at 2.58–4.16 Å (uncounted ones from 2.76).
Volume 21.67 Å³/atom. Energy +14.0 meV/atom.

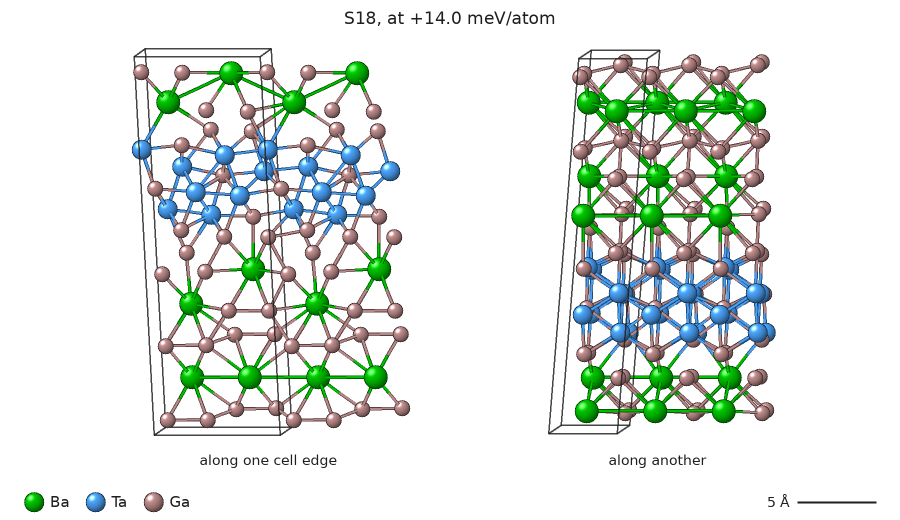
S18, at +14.0 meV/atom, seen along one cell edge (left) and along another (right), with its smallest cell outlined.

S19, with 40 atoms in the cell that was calculated:
Pm; a 8.053, b 4.434, c 24.328, α 90.0, β 91.1, γ 90.0
Ba 1b 0.720 0.500 0.166
Ba 1b 0.734 0.500 0.350
Ba 1b 0.250 0.500 0.626
Ba 1a 0.232 0.000 0.353
Ba 1b 0.216 0.500 0.059
Ba 1b 0.741 0.500 0.543
Ta 1a 0.652 0.000 0.976
Ta 1a 0.755 0.000 0.760
Ta 1b 0.310 0.500 0.792
Ta 1b 0.160 0.500 0.895
Ta 1b 0.957 0.500 0.789
Ta 1b 0.513 0.500 0.922
Ta 1a 0.801 0.000 0.872
Ta 1a 0.450 0.000 0.850
Ga 1b 0.079 0.500 0.458
Ga 1b 0.385 0.500 0.246
Ga 1a 0.881 0.000 0.067
Ga 1b 0.877 0.500 0.681
Ga 1a 0.607 0.000 0.642
Ga 1a 0.931 0.000 0.626
Ga 1b 0.626 0.500 0.034
Ga 1a 0.373 0.000 0.170
Ga 1b 0.646 0.500 0.823
Ga 1b 0.569 0.500 0.712
Ga 1b 0.398 0.500 0.457
Ga 1a 0.560 0.000 0.262
Ga 1a 0.012 0.000 0.968
Ga 1a 0.080 0.000 0.530
Ga 1b 0.847 0.500 0.937
Ga 1a 0.536 0.000 0.080
Ga 1a 0.576 0.000 0.442
Ga 1a 0.896 0.000 0.258
Ga 1a 0.319 0.000 0.952
Ga 1a 0.401 0.000 0.732
Ga 1a 0.404 0.000 0.532
Ga 1a 0.053 0.000 0.162
Ga 1a 0.116 0.000 0.833
Ga 1a 0.088 0.000 0.724
Ga 1a 0.900 0.000 0.439
Ga 1b 0.068 0.500 0.244
Ba has 18 to 20 neighbours at 3.28–4.81 Å (uncounted ones from 4.16); Ta has 8 to 13 neighbours at 2.63–3.42 Å (uncounted ones from 2.94); Ga has 7 to 10 neighbours at 2.51–3.79 Å (uncounted ones from 2.77).
Volume 21.71 Å³/atom. Energy +14.2 meV/atom.

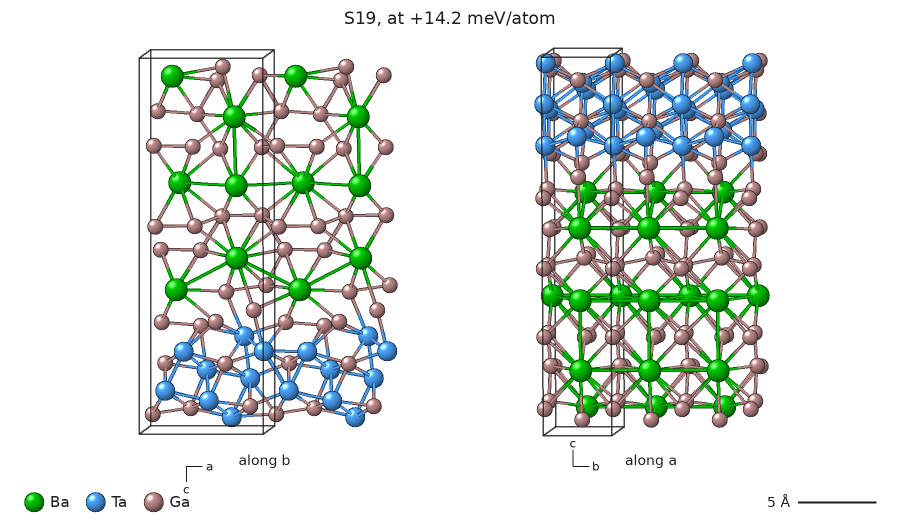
S19, at +14.2 meV/atom, seen along b (left) and along a (right), with its conventional cell outlined.

S20, with 40 atoms in the cell that was calculated:
Pm; a 8.176, b 4.445, c 24.059, α 90.0, β 93.8, γ 90.0
Ba 1a 0.277 0.000 0.858
Ba 1a 0.239 0.000 0.670
Ba 1a 0.692 0.000 0.398
Ba 1b 0.739 0.500 0.670
Ba 1a 0.792 0.000 0.958
Ba 1a 0.199 0.000 0.477
Ta 1b 0.214 0.500 0.289
Ta 1a 0.497 0.000 0.227
Ta 1b 0.130 0.500 0.060
Ta 1a 0.302 0.000 0.116
Ta 1a 0.138 0.000 0.224
Ta 1b 0.997 0.500 0.167
Ta 1b 0.868 0.500 0.270
Ta 1b 0.630 0.500 0.170
Ga 1b 0.469 0.500 0.060
Ga 1a 0.876 0.000 0.561
Ga 1b 0.446 0.500 0.951
Ga 1b 0.119 0.500 0.948
Ga 1a 0.006 0.000 0.324
Ga 1b 0.353 0.500 0.396
Ga 1b 0.009 0.500 0.385
Ga 1a 0.263 0.000 0.999
Ga 1a 0.603 0.000 0.777
Ga 1a 0.352 0.000 0.330
Ga 1a 0.558 0.000 0.561
Ga 1b 0.425 0.500 0.761
Ga 1a 0.814 0.000 0.203
Ga 1b 0.867 0.500 0.487
Ga 1b 0.617 0.500 0.855
Ga 1a 0.973 0.000 0.099
Ga 1b 0.386 0.500 0.581
Ga 1b 0.089 0.500 0.759
Ga 1b 0.800 0.500 0.067
Ga 1b 0.559 0.500 0.294
Ga 1b 0.541 0.500 0.488
Ga 1b 0.937 0.500 0.855
Ga 1b 0.057 0.500 0.580
Ga 1a 0.918 0.000 0.779
Ga 1a 0.631 0.000 0.101
Ga 1b 0.316 0.500 0.184
Ba has 18 to 21 neighbours at 3.13–4.77 Å (uncounted ones from 4.11); Ta has 9 to 12 neighbours at 2.61–3.37 Å (uncounted ones from 2.93); Ga has 5 to 10 neighbours at 2.57–4.14 Å (uncounted ones from 2.72).
Volume 21.81 Å³/atom. Energy +14.2 meV/atom.

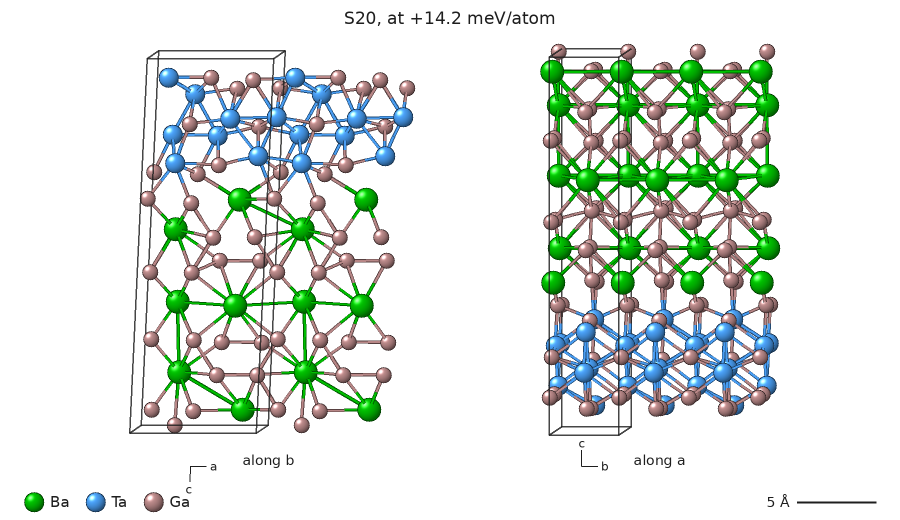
S20, at +14.2 meV/atom, seen along b (left) and along a (right), with its conventional cell outlined.

S21, with 40 atoms in the cell that was calculated:
Cm; a 11.746, b 7.813, c 18.746, α 90.0, β 99.5, γ 90.0
Ba 2a 0.651 0.000 0.602
Ba 2a 0.875 0.000 0.454
Ba 2a 0.720 0.000 0.873
Ba 2a 0.151 0.000 0.602
Ba 2a 0.350 0.000 0.455
Ba 2a 0.220 0.000 0.874
Ta 2a 0.562 0.000 0.266
Ta 4b 0.421 0.752 0.171
Ta 2a 0.807 0.000 0.247
Ta 2a 0.537 0.000 0.091
Ta 2a 0.059 0.000 0.260
Ta 2a 0.303 0.000 0.246
Ta 2a 0.039 0.000 0.092
Ga 4b 0.603 0.815 0.430
Ga 4b 0.647 0.751 0.015
Ga 4b 0.466 0.250 0.850
Ga 4b 0.404 0.251 0.615
Ga 4b 0.715 0.748 0.328
Ga 2a 0.988 0.000 0.948
Ga 4b 0.577 0.251 0.738
Ga 4b 0.661 0.753 0.179
Ga 2a 0.782 0.000 0.097
Ga 2a 0.929 0.000 0.712
Ga 4b 0.439 0.751 0.324
Ga 4b 0.378 0.749 0.017
Ga 4b 0.296 0.249 0.739
Ga 2a 0.488 0.000 0.947
Ga 2a 0.282 0.000 0.096
Ga 2a 0.430 0.000 0.711
Ba has 13 to 16 neighbours at 3.23–4.12 Å (uncounted ones from 3.72); Ta has 11 or 12 neighbours at 2.66–3.87 Å (uncounted ones from 3.08); Ga has 5 to 10 neighbours at 2.56–4.23 Å (uncounted ones from 2.78).
Volume 21.21 Å³/atom. Energy +14.3 meV/atom.

S22, with 20 atoms in the cell that was calculated:
Amm2; a 3.859, b 5.887, c 37.662, α 90.0, β 90.0, γ 90.0
Ba 2b 0.500 0.000 0.801
Ba 2b 0.500 0.500 0.729
Ba 2b 0.500 0.000 0.936
Ta 4d 0.000 0.753 0.585
Ta 2b 0.500 0.500 0.627
Ta 2b 0.500 0.000 0.541
Ga 2a 0.000 0.000 0.720
Ga 2b 0.500 0.000 0.621
Ga 4d 0.000 0.275 0.508
Ga 2a 0.000 0.500 0.923
Ga 2a 0.000 0.500 0.808
Ga 4d 0.000 0.253 0.663
Ga 2b 0.500 0.500 0.971
Ga 4d 0.000 0.782 0.869
Ga 2b 0.500 0.500 0.551
Ga 2b 0.500 0.500 0.856
Ba has 15 or 16 neighbours at 3.22–4.01 Å; Ta has 12 neighbours at 2.63–3.83 Å (uncounted ones from 3.86); Ga has 3 to 10 neighbours at 2.56–4.23 Å (uncounted ones from 2.66).
Volume 21.39 Å³/atom. Energy +15.1 meV/atom.

S23, with 20 atoms in the cell that was calculated:
Pm; a 5.907, b 3.867, c 19.002, α 90.0, β 98.9, γ 90.0
Ba 1a 0.907 0.000 0.074
Ba 1a 0.333 0.000 0.927
Ba 1a 0.545 0.000 0.352
Ta 1b 0.942 0.500 0.650
Ta 1b 0.446 0.500 0.650
Ta 1a 0.740 0.000 0.741
Ta 1a 0.151 0.000 0.564
Ga 1b 0.822 0.500 0.905
Ga 1a 0.229 0.000 0.720
Ga 1b 0.391 0.500 0.495
Ga 1b 0.747 0.500 0.211
Ga 1b 0.411 0.500 0.080
Ga 1b 0.490 0.500 0.801
Ga 1a 0.081 0.000 0.424
Ga 1b 0.204 0.500 0.211
Ga 1a 0.662 0.000 0.585
Ga 1a 0.457 0.000 0.174
Ga 1b 0.049 0.500 0.801
Ga 1b 0.842 0.500 0.495
Ga 1b 0.035 0.500 0.331
Ba has 13 or 14 neighbours at 3.25–4.05 Å (uncounted ones from 3.64); Ta has 11 or 12 neighbours at 2.63–2.98 Å; Ga has 5 to 10 neighbours at 2.56–3.72 Å (uncounted ones from 2.78).
Volume 21.44 Å³/atom. Energy +15.1 meV/atom.

S24, with 40 atoms in the cell that was calculated:
Pm; a 5.931, b 3.825, c 37.875, α 90.0, β 90.7, γ 90.0
Ba 1b 0.239 0.500 0.573
Ba 1b 0.481 0.500 0.967
Ba 1b 0.964 0.500 0.672
Ba 1b 0.986 0.500 0.047
Ba 1b 0.513 0.500 0.473
Ba 1b 0.996 0.500 0.181
Ta 1a 0.219 0.000 0.817
Ta 1a 0.718 0.000 0.817
Ta 1b 0.971 0.500 0.860
Ta 1b 0.464 0.500 0.773
Ta 1a 0.258 0.000 0.328
Ta 1a 0.758 0.000 0.329
Ta 1b 0.012 0.500 0.373
Ta 1b 0.504 0.500 0.285
Ga 1a 0.982 0.000 0.975
Ga 1b 0.472 0.500 0.850
Ga 1a 0.736 0.000 0.739
Ga 1a 0.444 0.000 0.651
Ga 1a 0.722 0.000 0.540
Ga 1a 0.700 0.000 0.895
Ga 1b 0.467 0.500 0.702
Ga 1b 0.010 0.500 0.443
Ga 1b 0.966 0.500 0.783
Ga 1b 0.490 0.500 0.097
Ga 1a 0.248 0.000 0.895
Ga 1a 0.188 0.000 0.740
Ga 1a 0.756 0.000 0.605
Ga 1a 0.033 0.000 0.494
Ga 1b 0.510 0.500 0.362
Ga 1a 0.777 0.000 0.251
Ga 1a 0.495 0.000 0.167
Ga 1a 0.486 0.000 0.048
Ga 1a 0.741 0.000 0.406
Ga 1b 0.499 0.500 0.215
Ga 1a 0.212 0.000 0.113
Ga 1b 0.004 0.500 0.295
Ga 1b 0.977 0.500 0.929
Ga 1a 0.288 0.000 0.406
Ga 1a 0.226 0.000 0.251
Ga 1a 0.771 0.000 0.113
Ba has 4 to 16 neighbours at 3.17–4.25 Å (uncounted ones from 3.63); Ta has 12 neighbours at 2.63–3.00 Å; Ga has 3 to 10 neighbours at 2.45–3.80 Å (uncounted ones from 2.65).
Volume 21.48 Å³/atom. Energy +15.2 meV/atom.

S25, with 60 atoms in the cell that was calculated:
Pm; a 17.662, b 3.900, c 19.477, α 90.0, β 107.6, γ 90.0
Ba 1a 0.694 0.000 0.084
Ba 1a 0.152 0.000 0.935
Ba 1a 0.788 0.000 0.357
Ba 1a 0.026 0.000 0.097
Ba 1a 0.477 0.000 0.932
Ba 1a 0.116 0.000 0.361
Ba 1a 0.358 0.000 0.081
Ba 1a 0.807 0.000 0.938
Ba 1a 0.450 0.000 0.353
Ta 1b 0.299 0.500 0.653
Ta 1b 0.470 0.500 0.655
Ta 1a 0.911 0.000 0.730
Ta 1a 0.020 0.000 0.556
Ta 1b 0.633 0.500 0.653
Ta 1b 0.800 0.500 0.648
Ta 1a 0.246 0.000 0.744
Ta 1a 0.356 0.000 0.567
Ta 1b 0.968 0.500 0.645
Ta 1b 0.133 0.500 0.649
Ta 1a 0.584 0.000 0.747
Ta 1a 0.686 0.000 0.563
Ga 1a 0.958 0.000 0.871
Ga 1a 0.072 0.000 0.715
Ga 1b 0.423 0.500 0.498
Ga 1b 0.277 0.500 0.330
Ga 1b 0.194 0.500 0.093
Ga 1b 0.509 0.500 0.805
Ga 1b 0.301 0.500 0.906
Ga 1b 0.146 0.500 0.225
Ga 1a 0.861 0.000 0.577
Ga 1a 0.897 0.000 0.205
Ga 1b 0.361 0.500 0.804
Ga 1b 0.243 0.500 0.497
Ga 1b 0.331 0.500 0.218
Ga 1b 0.637 0.500 0.909
Ga 1a 0.407 0.000 0.724
Ga 1b 0.754 0.500 0.493
Ga 1b 0.607 0.500 0.326
Ga 1b 0.530 0.500 0.093
Ga 1b 0.849 0.500 0.805
Ga 1a 0.309 0.000 0.425
Ga 1b 0.476 0.500 0.216
Ga 1a 0.194 0.000 0.583
Ga 1a 0.228 0.000 0.190
Ga 1b 0.700 0.500 0.805
Ga 1b 0.573 0.500 0.496
Ga 1b 0.666 0.500 0.219
Ga 1b 0.988 0.500 0.959
Ga 1a 0.740 0.000 0.718
Ga 1b 0.088 0.500 0.492
Ga 1b 0.954 0.500 0.367
Ga 1b 0.864 0.500 0.104
Ga 1b 0.170 0.500 0.801
Ga 1a 0.640 0.000 0.422
Ga 1b 0.813 0.500 0.225
Ga 1a 0.529 0.000 0.589
Ga 1a 0.562 0.000 0.191
Ga 1b 0.023 0.500 0.804
Ga 1b 0.906 0.500 0.490
Ga 1b 0.997 0.500 0.233
Ba has 14 to 16 neighbours at 3.20–4.38 Å (uncounted ones from 3.79); Ta has 11 or 12 neighbours at 2.62–3.02 Å; Ga has 3 to 10 neighbours at 2.53–4.20 Å (uncounted ones from 2.64).
Volume 21.32 Å³/atom. Energy +15.8 meV/atom.

S26, with 40 atoms in the cell that was calculated:
Cm; a 48.736, b 4.473, c 8.088, α 90.0, β 93.0, γ 90.0
Ba 2a 0.076 0.500 0.293
Ba 2a 0.477 0.500 0.755
Ba 2a 0.345 0.500 0.194
Ba 2a 0.477 0.000 0.264
Ba 2a 0.133 0.500 0.818
Ba 2a 0.378 0.500 0.743
Ta 2a 0.282 0.000 0.378
Ta 2a 0.261 0.500 0.006
Ta 2a 0.209 0.500 0.850
Ta 2a 0.259 0.500 0.649
Ta 2a 0.294 0.000 0.723
Ta 2a 0.198 0.500 0.189
Ta 2a 0.229 0.000 0.501
Ta 2a 0.232 0.000 0.140
Ga 2a 0.179 0.000 0.326
Ga 2a 0.429 0.500 0.087
Ga 2a 0.029 0.000 0.444
Ga 2a 0.129 0.000 0.487
Ga 2a 0.308 0.500 0.515
Ga 2a 0.336 0.000 0.514
Ga 2a 0.312 0.500 0.853
Ga 2a 0.144 0.500 0.313
Ga 2a 0.067 0.500 0.790
Ga 2a 0.250 0.500 0.324
Ga 2a 0.128 0.000 0.133
Ga 2a 0.421 0.500 0.401
Ga 2a 0.021 0.500 0.603
Ga 2a 0.179 0.000 0.673
Ga 2a 0.392 0.000 0.093
Ga 2a 0.197 0.500 0.525
Ga 2a 0.077 0.000 0.968
Ga 2a 0.432 0.000 0.586
Ga 2a 0.021 0.500 0.946
Ga 2a 0.180 0.000 0.989
Ga 2a 0.294 0.000 0.063
Ga 2a 0.386 0.000 0.414
Ga 2a 0.079 0.000 0.617
Ga 2a 0.242 0.000 0.825
Ga 2a 0.433 0.000 0.910
Ga 2a 0.028 0.000 0.110
Ba has 16 to 20 neighbours at 3.12–4.95 Å (uncounted ones from 3.98); Ta has 10 to 12 neighbours at 2.61–3.67 Å (uncounted ones from 2.99); Ga has 4 to 10 neighbours at 2.56–3.98 Å (uncounted ones from 2.70).
Volume 22.01 Å³/atom. Energy +16.1 meV/atom.

The lowest state's formation energy from the elements is -0.323 eV per atom. It lies at +129.8 meV/atom against the lowest mixture of the competing phases that were tried. At 0 K in this potential, Ba3Ta4Ga13 is unstable against decomposition into BaGa4, Ta3Ga2 and BaGa2. In this potential, at 100, 200, 300, 450, 600 and 750 K Ba3Ta4Ga13 is unstable, and would split into BaGa2, BaGa4 and Ta3Ga2; at 900 K it is unstable, and would split into BaGa2, BaGa4 and Ta5Ga3.
